# Thermal conductivity of the lattice: Mg3Ga2B4O12, polymorph F2

The DFT runs are in VASP (r²SCAN+rVV10).

The nominal charges in Mg3Ga2B4O12 are Mg +2, Ga +3, B +3 and O -2.

The phonons here are calculated in the learned interatomic potential that was used for the structure search.

Phonons carry heat in two ways. Each mode travels as a particle until it is scattered, which gives κ = Σ c·v·v·τ/V from its heat capacity c, group velocity v and lifetime τ. Where branches lie closer together than their widths, heat also passes between them like a wave. That second part, the coherence, comes from the terms of the Green–Kubo formula that join two different branches at one wave vector, each weighted by a Lorentzian of their difference in frequency with the sum of their widths. It is negligible in simple crystals, but its share grows with temperature, and it can dominate in large or soft cells. Both need the modes' widths, and so the cubic part of the energy.

Polymorph F2's values are those of ordering F2-1 (P1, 63 atoms) alone. It stands for 100% of the weight at 300 K, which is its own and that of any other orderings that weren't calculated and are assigned to it. It is periodic, so disorder among the sites isn't included.

## Polymorph F2

The structure (63 atoms in the primitive cell) is at rest in the potential, and its harmonic constants come from a supercell of 3717 atoms.

### How anharmonic it is

Six supercells were drawn at each temperature from the harmonic phonons' own distribution of displacements, with zero-point motion and without modes under 0.3 THz. The measure is the rms of the force that the harmonic constants miss, over the rms of the whole force. The test's supercell is smaller than the phonons', and has harmonic constants of its own. Perturbation theory is taken here to be rough where that passes 0.4.

| T (K) | All atoms | B | O | Mg | Ga |
| --- | --- | --- | --- | --- | --- |
| 100 | 0.186 | 0.184 | 0.187 | 0.180 | 0.192 |
| 300 | 0.203 | 0.195 | 0.203 | 0.229 | 0.245 |
| 600 | 0.242 | 0.212 | 0.245 | 0.304 | 0.303 |

### Third-order force constants

Each atom of the primitive cell was moved by ±0.03 Å along each axis, together with each atom within 4.42 Å of it, in a supercell of 252 atoms. That took 89,028 supercells. From the force F on a third atom, Φ = −[F(+,+) − F(+,−) − F(−,+) + F(−,−)]/(4h²), where h is the step. The constants were kept for the 46,311 ordered sets of three atoms, the first in the primitive cell, that all lie within that range of one another. They should not depend on the order of the three, and averaging over the orders changed them by 0.31%. They should also sum to zero over any one atom, since moving the whole crystal costs nothing. The cut-off breaks that rule slightly, and restoring it changed them by 0.64%.

### Widths

A mode decays into two others, or merges with one, at a rate given by the golden rule, and its width is that rate over 2π. The sum runs over a mesh of 60 wave vectors, of which 31 are distinct, with tetrahedra for the conservation of energy. Natural isotopes add a width that doesn't depend on temperature. Widths here are full widths in THz, and a lifetime is τ = 1/(2π × width). These are the optical modes at Γ. The rule fails for a mode that is wider than its frequency, and overstates the isotopes' width in a flat branch. No separate long-range electric term is added to the phonons, so the splitting of longitudinal from transverse optical modes is missing at Γ and rough near it.

| Mode | THz | Width at 100 K | 300 K | 600 K | From isotopes | Lifetime at 300 K (ps) |
| --- | --- | --- | --- | --- | --- | --- |
| 4 | 3.84 | 0.0075 | 0.0574 | 0.1301 | 0.0001 | 2.76 |
| 5 | 3.85 | 0.0073 | 0.0581 | 0.1320 | 0.0001 | 2.74 |
| 6 | 4.28 | 0.0085 | 0.0652 | 0.1476 | 0.0005 | 2.42 |
| 7 | 4.36 | 0.0076 | 0.0601 | 0.1365 | 0.0006 | 2.62 |
| 8 | 4.87 | 0.0077 | 0.0581 | 0.1311 | 0.0028 | 2.61 |
| 9 | 4.91 | 0.0071 | 0.0566 | 0.1285 | 0.0012 | 2.75 |
| 10 | 5.01 | 0.0086 | 0.0687 | 0.1563 | 0.0022 | 2.25 |
| 11 | 5.08 | 0.0073 | 0.0589 | 0.1341 | 0.0029 | 2.57 |
| 12 | 5.21 | 0.0069 | 0.0559 | 0.1290 | 0.0022 | 2.74 |
| 13 | 5.25 | 0.0066 | 0.0533 | 0.1218 | 0.0023 | 2.86 |
| 14 | 5.35 | 0.0077 | 0.0627 | 0.1444 | 0.0016 | 2.47 |
| 15 | 5.54 | 0.0067 | 0.0558 | 0.1301 | 0.0030 | 2.70 |
| 16 | 5.67 | 0.0097 | 0.0815 | 0.1886 | 0.0015 | 1.92 |
| 17 | 5.69 | 0.0108 | 0.0881 | 0.2030 | 0.0012 | 1.78 |
| 18 | 5.75 | 0.0078 | 0.0661 | 0.1544 | 0.0014 | 2.36 |
| 19 | 6.17 | 0.0115 | 0.0908 | 0.2095 | 0.0022 | 1.71 |
| 20 | 6.30 | 0.0101 | 0.0817 | 0.1900 | 0.0039 | 1.86 |
| 21 | 6.35 | 0.0117 | 0.0860 | 0.1966 | 0.0011 | 1.83 |
| 22 | 6.46 | 0.0090 | 0.0642 | 0.1461 | 0.0019 | 2.41 |
| 23 | 6.63 | 0.0109 | 0.0751 | 0.1713 | 0.0022 | 2.06 |
| 24 | 6.78 | 0.0121 | 0.0814 | 0.1851 | 0.0010 | 1.93 |
| 25 | 6.89 | 0.0084 | 0.0651 | 0.1521 | 0.0055 | 2.25 |
| 26 | 6.97 | 0.0105 | 0.0815 | 0.1900 | 0.0075 | 1.79 |
| 27 | 7.06 | 0.0106 | 0.0794 | 0.1835 | 0.0046 | 1.89 |
| 28 | 7.08 | 0.0105 | 0.0817 | 0.1907 | 0.0105 | 1.73 |
| 29 | 7.16 | 0.0102 | 0.0754 | 0.1754 | 0.0047 | 1.99 |
| 30 | 7.23 | 0.0091 | 0.0652 | 0.1506 | 0.0019 | 2.37 |
| 31 | 7.32 | 0.0087 | 0.0632 | 0.1466 | 0.0020 | 2.44 |
| 32 | 7.45 | 0.0140 | 0.0923 | 0.2124 | 0.0016 | 1.70 |
| 33 | 7.51 | 0.0116 | 0.0803 | 0.1902 | 0.0026 | 1.92 |
| 34 | 7.63 | 0.0118 | 0.0742 | 0.1802 | 0.0049 | 2.01 |
| 35 | 7.68 | 0.0123 | 0.0817 | 0.1924 | 0.0027 | 1.89 |
| 36 | 7.77 | 0.0105 | 0.0714 | 0.1677 | 0.0020 | 2.17 |
| 37 | 7.81 | 0.0097 | 0.0629 | 0.1469 | 0.0019 | 2.45 |
| 38 | 7.87 | 0.0111 | 0.0718 | 0.1683 | 0.0045 | 2.08 |
| 39 | 8.01 | 0.0107 | 0.0687 | 0.1626 | 0.0038 | 2.20 |
| 40 | 8.05 | 0.0114 | 0.0737 | 0.1732 | 0.0019 | 2.10 |
| 41 | 8.30 | 0.0106 | 0.0597 | 0.1392 | 0.0034 | 2.52 |
| 42 | 8.32 | 0.0086 | 0.0484 | 0.1148 | 0.0006 | 3.25 |
| 43 | 8.43 | 0.0113 | 0.0632 | 0.1484 | 0.0074 | 2.25 |
| 44 | 8.47 | 0.0125 | 0.0665 | 0.1556 | 0.0035 | 2.27 |
| 45 | 8.61 | 0.0101 | 0.0503 | 0.1180 | 0.0046 | 2.90 |
| 46 | 8.77 | 0.0141 | 0.0625 | 0.1410 | 0.0047 | 2.37 |
| 47 | 8.82 | 0.0120 | 0.0539 | 0.1229 | 0.0041 | 2.75 |
| 48 | 8.92 | 0.0147 | 0.0729 | 0.1709 | 0.0026 | 2.11 |
| 49 | 9.08 | 0.0145 | 0.0763 | 0.1778 | 0.0031 | 2.00 |
| 50 | 9.13 | 0.0117 | 0.0620 | 0.1457 | 0.0025 | 2.46 |
| 51 | 9.18 | 0.0124 | 0.0655 | 0.1527 | 0.0029 | 2.33 |
| 52 | 9.22 | 0.0126 | 0.0678 | 0.1586 | 0.0051 | 2.18 |
| 53 | 9.25 | 0.0114 | 0.0535 | 0.1219 | 0.0055 | 2.70 |
| 54 | 9.31 | 0.0129 | 0.0542 | 0.1217 | 0.0046 | 2.71 |
| 55 | 9.36 | 0.0135 | 0.0690 | 0.1601 | 0.0048 | 2.16 |
| 56 | 9.63 | 0.0239 | 0.0955 | 0.2132 | 0.0034 | 1.61 |
| 57 | 9.64 | 0.0249 | 0.1004 | 0.2249 | 0.0059 | 1.50 |
| 58 | 9.85 | 0.0201 | 0.0793 | 0.1764 | 0.0025 | 1.95 |
| 59 | 9.86 | 0.0237 | 0.0885 | 0.1953 | 0.0039 | 1.72 |
| 60 | 10.00 | 0.0203 | 0.0848 | 0.1910 | 0.0024 | 1.83 |
| 61 | 10.10 | 0.0202 | 0.0804 | 0.1806 | 0.0043 | 1.88 |
| 62 | 10.11 | 0.0187 | 0.0725 | 0.1617 | 0.0038 | 2.09 |
| 63 | 10.18 | 0.0199 | 0.0798 | 0.1789 | 0.0027 | 1.93 |
| 64 | 10.22 | 0.0216 | 0.0823 | 0.1830 | 0.0049 | 1.83 |
| 65 | 10.25 | 0.0231 | 0.0846 | 0.1877 | 0.0023 | 1.83 |
| 66 | 10.32 | 0.0256 | 0.0813 | 0.1748 | 0.0019 | 1.91 |
| 67 | 10.37 | 0.0268 | 0.0963 | 0.2123 | 0.0050 | 1.57 |
| 68 | 10.49 | 0.0407 | 0.1179 | 0.2484 | 0.0036 | 1.31 |
| 69 | 10.71 | 0.0239 | 0.0760 | 0.1634 | 0.0046 | 1.97 |
| 70 | 10.75 | 0.0321 | 0.0939 | 0.1988 | 0.0096 | 1.54 |
| 71 | 10.93 | 0.0236 | 0.0725 | 0.1552 | 0.0024 | 2.13 |
| 72 | 10.95 | 0.0227 | 0.0695 | 0.1488 | 0.0027 | 2.20 |
| 73 | 11.05 | 0.0502 | 0.1510 | 0.3246 | 0.0017 | 1.04 |
| 74 | 11.13 | 0.0396 | 0.1139 | 0.2399 | 0.0024 | 1.37 |
| 75 | 11.16 | 0.0349 | 0.1055 | 0.2252 | 0.0025 | 1.47 |
| 76 | 11.23 | 0.0367 | 0.1092 | 0.2318 | 0.0047 | 1.40 |
| 77 | 11.28 | 0.0378 | 0.1047 | 0.2190 | 0.0043 | 1.46 |
| 78 | 11.41 | 0.0576 | 0.1585 | 0.3313 | 0.0041 | 0.979 |
| 79 | 11.53 | 0.0761 | 0.1947 | 0.3981 | 0.0021 | 0.809 |
| 80 | 11.68 | 0.0605 | 0.1684 | 0.3530 | 0.0039 | 0.924 |
| 81 | 11.76 | 0.0697 | 0.1778 | 0.3632 | 0.0046 | 0.872 |
| 82 | 11.78 | 0.0522 | 0.1438 | 0.3001 | 0.0032 | 1.08 |
| 83 | 12.00 | 0.0534 | 0.1461 | 0.3060 | 0.0082 | 1.03 |
| 84 | 12.04 | 0.0762 | 0.1992 | 0.4116 | 0.0051 | 0.779 |
| 85 | 12.10 | 0.0676 | 0.1768 | 0.3663 | 0.0046 | 0.878 |
| 86 | 12.24 | 0.0613 | 0.1596 | 0.3293 | 0.0071 | 0.955 |
| 87 | 12.29 | 0.0652 | 0.1789 | 0.3738 | 0.0041 | 0.869 |
| 88 | 12.36 | 0.0619 | 0.1588 | 0.3272 | 0.0029 | 0.985 |
| 89 | 12.44 | 0.0552 | 0.1526 | 0.3220 | 0.0008 | 1.04 |
| 90 | 12.50 | 0.0625 | 0.1696 | 0.3588 | 0.0055 | 0.909 |
| 91 | 12.60 | 0.0647 | 0.1701 | 0.3547 | 0.0039 | 0.914 |
| 92 | 12.70 | 0.0639 | 0.1690 | 0.3536 | 0.0056 | 0.911 |
| 93 | 12.78 | 0.0702 | 0.1781 | 0.3699 | 0.0024 | 0.882 |
| 94 | 12.79 | 0.0721 | 0.1840 | 0.3841 | 0.0017 | 0.857 |
| 95 | 12.82 | 0.0600 | 0.1621 | 0.3410 | 0.0074 | 0.939 |
| 96 | 12.96 | 0.0809 | 0.2133 | 0.4471 | 0.0034 | 0.734 |
| 97 | 13.09 | 0.0759 | 0.1960 | 0.4096 | 0.0033 | 0.798 |
| 98 | 13.29 | 0.0802 | 0.2156 | 0.4678 | 0.0243 | 0.664 |
| 99 | 13.38 | 0.0663 | 0.1761 | 0.3734 | 0.0225 | 0.802 |
| 100 | 13.57 | 0.0756 | 0.2020 | 0.4382 | 0.0136 | 0.738 |
| 101 | 13.60 | 0.0755 | 0.1942 | 0.4131 | 0.0124 | 0.770 |
| 102 | 13.63 | 0.0770 | 0.2075 | 0.4546 | 0.0056 | 0.747 |
| 103 | 13.65 | 0.0956 | 0.2468 | 0.5302 | 0.0105 | 0.618 |
| 104 | 13.76 | 0.0814 | 0.2093 | 0.4501 | 0.0123 | 0.718 |
| 105 | 13.81 | 0.0923 | 0.2421 | 0.5266 | 0.0088 | 0.634 |
| 106 | 13.91 | 0.0858 | 0.2425 | 0.5436 | 0.0090 | 0.633 |
| 107 | 13.94 | 0.0896 | 0.2319 | 0.5011 | 0.0067 | 0.667 |
| 108 | 14.04 | 0.0821 | 0.2298 | 0.5148 | 0.0079 | 0.669 |
| 109 | 14.11 | 0.0832 | 0.2389 | 0.5447 | 0.0070 | 0.647 |
| 110 | 14.15 | 0.0717 | 0.1930 | 0.4285 | 0.0067 | 0.797 |
| 111 | 14.21 | 0.0733 | 0.2219 | 0.5175 | 0.0080 | 0.692 |
| 112 | 14.31 | 0.1037 | 0.2547 | 0.5491 | 0.0148 | 0.591 |
| 113 | 14.58 | 0.0982 | 0.2656 | 0.5913 | 0.0031 | 0.592 |
| 114 | 15.30 | 0.0884 | 0.2129 | 0.4503 | 0.0062 | 0.726 |
| 115 | 15.35 | 0.0877 | 0.1913 | 0.3846 | 0.0460 | 0.671 |
| 116 | 15.38 | 0.0923 | 0.1996 | 0.4006 | 0.0286 | 0.697 |
| 117 | 15.63 | 0.0927 | 0.2391 | 0.5186 | 0.0069 | 0.647 |
| 118 | 19.06 | 0.1964 | 0.3240 | 0.5913 | 0.0002 | 0.491 |
| 119 | 19.19 | 0.1864 | 0.3109 | 0.5719 | 0.0027 | 0.507 |
| 120 | 19.35 | 0.2294 | 0.3729 | 0.6772 | 0.0131 | 0.412 |
| 121 | 19.47 | 0.1951 | 0.3178 | 0.5802 | 0.0089 | 0.487 |
| 122 | 19.62 | 0.1956 | 0.3170 | 0.5748 | 0.0057 | 0.493 |
| 123 | 19.67 | 0.1588 | 0.2611 | 0.4779 | 0.0077 | 0.592 |
| 124 | 19.76 | 0.1736 | 0.2864 | 0.5278 | 0.0115 | 0.534 |
| 125 | 19.81 | 0.1839 | 0.3001 | 0.5475 | 0.0044 | 0.523 |
| 126 | 19.91 | 0.1654 | 0.2714 | 0.4970 | 0.0040 | 0.578 |
| 127 | 19.99 | 0.1942 | 0.3170 | 0.5799 | 0.0028 | 0.498 |
| 128 | 20.12 | 0.1694 | 0.2694 | 0.4861 | 0.0107 | 0.568 |
| 129 | 20.16 | 0.1773 | 0.2809 | 0.5060 | 0.0270 | 0.517 |
| 130 | 20.24 | 0.1973 | 0.3149 | 0.5683 | 0.0114 | 0.488 |
| 131 | 20.34 | 0.1720 | 0.2777 | 0.5059 | 0.0042 | 0.565 |
| 132 | 20.37 | 0.1793 | 0.2896 | 0.5268 | 0.0075 | 0.536 |
| 133 | 20.38 | 0.1607 | 0.2574 | 0.4677 | 0.0054 | 0.606 |
| 134 | 20.44 | 0.1837 | 0.2916 | 0.5270 | 0.0057 | 0.535 |
| 135 | 20.46 | 0.1894 | 0.3022 | 0.5469 | 0.0098 | 0.510 |
| 136 | 20.50 | 0.1595 | 0.2590 | 0.4732 | 0.0057 | 0.601 |
| 137 | 20.57 | 0.1974 | 0.3156 | 0.5709 | 0.0131 | 0.484 |
| 138 | 20.62 | 0.1572 | 0.2548 | 0.4660 | 0.0099 | 0.601 |
| 139 | 20.78 | 0.1562 | 0.2499 | 0.4550 | 0.0092 | 0.614 |
| 140 | 21.02 | 0.1832 | 0.2859 | 0.5137 | 0.0262 | 0.510 |
| 141 | 21.13 | 0.1724 | 0.2755 | 0.5027 | 0.0219 | 0.535 |
| 142 | 21.49 | 0.0766 | 0.1202 | 0.2210 | 0.0000 | 1.32 |
| 143 | 21.64 | 0.0888 | 0.1402 | 0.2604 | 0.2479 | 0.410 |
| 144 | 21.64 | 0.0909 | 0.1433 | 0.2655 | 0.2793 | 0.377 |
| 145 | 22.37 | 0.0728 | 0.1111 | 0.2032 | 0.1358 | 0.645 |
| 146 | 22.40 | 0.0692 | 0.1038 | 0.1872 | 0.5751 | 0.234 |
| 147 | 22.63 | 0.0714 | 0.1073 | 0.1937 | 0.5459 | 0.244 |
| 148 | 22.66 | 0.0717 | 0.1062 | 0.1898 | 0.6610 | 0.207 |
| 149 | 23.29 | 0.0954 | 0.1443 | 0.2611 | 0.0663 | 0.756 |
| 150 | 24.09 | 0.1040 | 0.1686 | 0.3254 | 0.0055 | 0.914 |
| 151 | 24.32 | 0.0410 | 0.0888 | 0.2064 | the rule fails | none |
| 152 | 24.34 | 0.0410 | 0.0920 | 0.2156 | 1.3483 | 0.110 |
| 153 | 25.04 | 0.0636 | 0.1414 | 0.3249 | 0.0165 | 1.01 |
| 154 | 27.79 | 0.3062 | 0.4252 | 0.7355 | 0.0620 | 0.327 |
| 155 | 27.82 | 0.2983 | 0.4139 | 0.7158 | 0.1521 | 0.281 |
| 156 | 27.90 | 0.2551 | 0.3594 | 0.6269 | 0.0697 | 0.371 |
| 157 | 28.24 | 0.3092 | 0.4155 | 0.7018 | 0.3260 | 0.215 |
| 158 | 28.31 | 0.2899 | 0.3950 | 0.6738 | 0.0294 | 0.375 |
| 159 | 28.35 | 0.3223 | 0.4329 | 0.7310 | 0.1915 | 0.255 |
| 160 | 28.37 | 0.3117 | 0.4229 | 0.7193 | 0.0489 | 0.337 |
| 161 | 28.52 | 0.2899 | 0.3877 | 0.6523 | 0.1566 | 0.292 |
| 162 | 28.62 | 0.3667 | 0.4811 | 0.7993 | 0.0166 | 0.320 |
| 163 | 28.67 | 0.2707 | 0.3679 | 0.6250 | 0.0498 | 0.381 |
| 164 | 28.69 | 0.4434 | 0.5779 | 0.9520 | 0.2303 | 0.197 |
| 165 | 29.01 | 0.3996 | 0.5205 | 0.8559 | 0.2961 | 0.195 |
| 166 | 35.36 | 0.3619 | 0.4680 | 0.7392 | 0.1917 | 0.241 |
| 167 | 35.49 | 0.3465 | 0.4437 | 0.6965 | 2.8010 | 0.0491 |
| 168 | 36.08 | 0.2689 | 0.3371 | 0.5219 | 0.0000 | 0.472 |
| 169 | 36.19 | 0.2769 | 0.3469 | 0.5364 | 2.0004 | 0.0678 |
| 170 | 36.53 | 0.1271 | 0.1774 | 0.2927 | 0.5340 | 0.224 |
| 171 | 36.83 | 0.1145 | 0.1655 | 0.2796 | 0.5077 | 0.236 |
| 172 | 36.89 | 0.1672 | 0.2154 | 0.3382 | 0.9927 | 0.132 |
| 173 | 37.17 | 0.0968 | 0.1350 | 0.2219 | 0.9957 | 0.141 |
| 174 | 37.24 | 0.1026 | 0.1397 | 0.2260 | 0.7065 | 0.188 |
| 175 | 37.43 | 0.1447 | 0.1959 | 0.3148 | 0.7508 | 0.168 |
| 176 | 38.20 | 0.1535 | 0.1858 | 0.2794 | 0.9973 | 0.135 |
| 177 | 38.40 | 0.0863 | 0.1074 | 0.1641 | 1.0461 | 0.138 |
| 178 | 38.56 | 0.1203 | 0.1468 | 0.2215 | 0.2837 | 0.370 |
| 179 | 38.75 | 0.1213 | 0.1468 | 0.2200 | 0.7221 | 0.183 |
| 180 | 39.46 | 0.0554 | 0.0685 | 0.1035 | 0.7428 | 0.196 |
| 181 | 39.64 | 0.1039 | 0.1237 | 0.1827 | 0.2551 | 0.420 |
| 182 | 39.74 | 0.0491 | 0.0604 | 0.0910 | 0.1991 | 0.613 |
| 183 | 39.76 | 0.1017 | 0.1200 | 0.1763 | 0.1688 | 0.551 |
| 184 | 40.03 | 0.0895 | 0.1124 | 0.1703 | 0.2570 | 0.431 |
| 185 | 40.28 | 0.0812 | 0.0960 | 0.1406 | 0.3930 | 0.325 |
| 186 | 41.24 | 0.1076 | 0.1330 | 0.1991 | 0.3896 | 0.305 |
| 187 | 41.37 | 0.1148 | 0.1423 | 0.2130 | 0.0972 | 0.665 |
| 188 | 41.50 | 0.1371 | 0.1698 | 0.2541 | 0.3478 | 0.307 |
| 189 | 41.73 | 0.1360 | 0.1677 | 0.2499 | 0.3106 | 0.333 |

Over the whole mesh at 300 K, with the branches numbered by frequency and the means weighted by heat capacity:

| Branch | Mean THz | Heat capacity (kJ/(m³ K)) | Mean speed (km/s) | Mean width (THz) | Particle conductivity (mW/(m K)) |
| --- | --- | --- | --- | --- | --- |
| 1 | 2.55 | 24.3 | 3.967 | 0.0276 | 1051.6 |
| 2 | 2.95 | 24.2 | 3.873 | 0.0251 | 1274.5 |
| 3 | 3.57 | 24.0 | 3.646 | 0.0340 | 1127.8 |
| 4 | 3.90 | 24.3 | 2.516 | 0.0396 | 289.3 |
| 5 | 4.17 | 24.2 | 2.225 | 0.0412 | 248.1 |
| 6 | 4.41 | 24.1 | 1.499 | 0.0500 | 90.3 |
| 7 | 4.60 | 24.0 | 1.209 | 0.0481 | 69.6 |
| 8 | 4.75 | 23.9 | 0.854 | 0.0494 | 26.6 |
| 9 | 4.89 | 23.9 | 0.835 | 0.0508 | 23.4 |
| 10 | 5.03 | 23.8 | 0.882 | 0.0523 | 26.6 |
| 11 | 5.13 | 23.7 | 0.925 | 0.0547 | 31.0 |
| 12 | 5.25 | 23.7 | 0.814 | 0.0563 | 22.7 |
| 13 | 5.35 | 23.6 | 0.664 | 0.0593 | 11.1 |
| 14 | 5.48 | 23.5 | 0.749 | 0.0600 | 13.6 |
| 15 | 5.61 | 23.5 | 0.787 | 0.0622 | 15.0 |
| 16 | 5.74 | 23.4 | 0.740 | 0.0662 | 14.0 |
| 17 | 5.88 | 23.3 | 0.703 | 0.0691 | 11.2 |
| 18 | 6.02 | 23.2 | 0.632 | 0.0744 | 8.2 |
| 19 | 6.13 | 23.2 | 0.660 | 0.0838 | 7.2 |
| 20 | 6.25 | 23.1 | 0.586 | 0.0855 | 6.3 |
| 21 | 6.35 | 23.0 | 0.608 | 0.0848 | 7.6 |
| 22 | 6.47 | 23.0 | 0.649 | 0.0838 | 7.8 |
| 23 | 6.58 | 22.9 | 0.809 | 0.0840 | 20.2 |
| 24 | 6.70 | 22.8 | 0.585 | 0.0834 | 6.7 |
| 25 | 6.85 | 22.7 | 0.663 | 0.0801 | 8.5 |
| 26 | 6.97 | 22.6 | 0.554 | 0.0873 | 7.9 |
| 27 | 7.05 | 22.6 | 0.471 | 0.0889 | 5.3 |
| 28 | 7.13 | 22.5 | 0.514 | 0.0847 | 5.4 |
| 29 | 7.23 | 22.5 | 0.514 | 0.0802 | 4.6 |
| 30 | 7.32 | 22.4 | 0.567 | 0.0804 | 7.2 |
| 31 | 7.41 | 22.3 | 0.485 | 0.0760 | 4.7 |
| 32 | 7.51 | 22.3 | 0.480 | 0.0754 | 4.3 |
| 33 | 7.61 | 22.2 | 0.504 | 0.0729 | 5.3 |
| 34 | 7.68 | 22.2 | 0.429 | 0.0738 | 3.6 |
| 35 | 7.77 | 22.1 | 0.491 | 0.0704 | 4.8 |
| 36 | 7.86 | 22.0 | 0.452 | 0.0717 | 4.0 |
| 37 | 7.93 | 22.0 | 0.519 | 0.0708 | 6.5 |
| 38 | 8.02 | 21.9 | 0.528 | 0.0723 | 5.8 |
| 39 | 8.10 | 21.9 | 0.458 | 0.0722 | 4.0 |
| 40 | 8.18 | 21.8 | 0.508 | 0.0714 | 5.1 |
| 41 | 8.27 | 21.7 | 0.495 | 0.0717 | 5.0 |
| 42 | 8.36 | 21.7 | 0.446 | 0.0737 | 3.8 |
| 43 | 8.44 | 21.6 | 0.484 | 0.0735 | 4.4 |
| 44 | 8.53 | 21.5 | 0.449 | 0.0736 | 4.0 |
| 45 | 8.62 | 21.5 | 0.477 | 0.0701 | 5.4 |
| 46 | 8.70 | 21.4 | 0.446 | 0.0736 | 4.4 |
| 47 | 8.79 | 21.3 | 0.479 | 0.0730 | 5.0 |
| 48 | 8.88 | 21.3 | 0.451 | 0.0734 | 4.4 |
| 49 | 8.98 | 21.2 | 0.596 | 0.0727 | 6.7 |
| 50 | 9.07 | 21.1 | 0.616 | 0.0738 | 6.9 |
| 51 | 9.18 | 21.0 | 0.499 | 0.0745 | 4.7 |
| 52 | 9.26 | 21.0 | 0.476 | 0.0743 | 4.5 |
| 53 | 9.36 | 20.9 | 0.485 | 0.0720 | 4.7 |
| 54 | 9.44 | 20.8 | 0.449 | 0.0719 | 3.6 |
| 55 | 9.52 | 20.8 | 0.427 | 0.0719 | 3.7 |
| 56 | 9.61 | 20.7 | 0.454 | 0.0755 | 3.7 |
| 57 | 9.68 | 20.6 | 0.475 | 0.0767 | 3.9 |
| 58 | 9.76 | 20.6 | 0.498 | 0.0821 | 4.2 |
| 59 | 9.84 | 20.5 | 0.498 | 0.0827 | 4.0 |
| 60 | 9.92 | 20.4 | 0.569 | 0.0791 | 5.4 |
| 61 | 10.02 | 20.3 | 0.514 | 0.0772 | 4.4 |
| 62 | 10.09 | 20.3 | 0.462 | 0.0802 | 3.5 |
| 63 | 10.17 | 20.2 | 0.487 | 0.0823 | 3.9 |
| 64 | 10.24 | 20.2 | 0.491 | 0.0799 | 4.0 |
| 65 | 10.32 | 20.1 | 0.466 | 0.0818 | 3.5 |
| 66 | 10.38 | 20.0 | 0.454 | 0.0817 | 3.7 |
| 67 | 10.44 | 20.0 | 0.437 | 0.0836 | 3.1 |
| 68 | 10.51 | 19.9 | 0.435 | 0.0855 | 2.8 |
| 69 | 10.58 | 19.9 | 0.363 | 0.0859 | 2.3 |
| 70 | 10.66 | 19.8 | 0.491 | 0.0895 | 3.8 |
| 71 | 10.74 | 19.7 | 0.469 | 0.0942 | 3.5 |
| 72 | 10.82 | 19.7 | 0.505 | 0.0914 | 3.7 |
| 73 | 10.89 | 19.6 | 0.393 | 0.1030 | 2.0 |
| 74 | 10.98 | 19.5 | 0.436 | 0.1025 | 2.3 |
| 75 | 11.10 | 19.4 | 0.543 | 0.1074 | 3.5 |
| 76 | 11.22 | 19.3 | 0.548 | 0.1262 | 3.1 |
| 77 | 11.31 | 19.2 | 0.594 | 0.1340 | 3.4 |
| 78 | 11.41 | 19.1 | 0.642 | 0.1332 | 4.3 |
| 79 | 11.52 | 19.1 | 0.531 | 0.1486 | 2.6 |
| 80 | 11.61 | 19.0 | 0.453 | 0.1551 | 1.7 |
| 81 | 11.72 | 18.9 | 0.381 | 0.1617 | 1.2 |
| 82 | 11.82 | 18.8 | 0.522 | 0.1637 | 2.0 |
| 83 | 11.91 | 18.7 | 0.501 | 0.1695 | 2.0 |
| 84 | 12.03 | 18.6 | 0.382 | 0.1744 | 1.0 |
| 85 | 12.12 | 18.5 | 0.474 | 0.1719 | 1.5 |
| 86 | 12.22 | 18.4 | 0.442 | 0.1772 | 1.3 |
| 87 | 12.32 | 18.3 | 0.359 | 0.1791 | 0.9 |
| 88 | 12.39 | 18.3 | 0.342 | 0.1829 | 0.7 |
| 89 | 12.48 | 18.2 | 0.419 | 0.1850 | 1.1 |
| 90 | 12.56 | 18.1 | 0.492 | 0.1838 | 1.6 |
| 91 | 12.65 | 18.0 | 0.519 | 0.1873 | 1.6 |
| 92 | 12.74 | 18.0 | 0.419 | 0.1917 | 1.2 |
| 93 | 12.83 | 17.9 | 0.440 | 0.1988 | 1.1 |
| 94 | 12.92 | 17.8 | 0.453 | 0.1960 | 1.2 |
| 95 | 13.00 | 17.7 | 0.371 | 0.2008 | 0.9 |
| 96 | 13.11 | 17.6 | 0.519 | 0.2024 | 1.6 |
| 97 | 13.20 | 17.5 | 0.453 | 0.2023 | 1.2 |
| 98 | 13.31 | 17.4 | 0.541 | 0.2156 | 1.5 |
| 99 | 13.42 | 17.3 | 0.485 | 0.2199 | 1.3 |
| 100 | 13.51 | 17.2 | 0.385 | 0.2223 | 0.8 |
| 101 | 13.58 | 17.2 | 0.286 | 0.2257 | 0.4 |
| 102 | 13.66 | 17.1 | 0.345 | 0.2269 | 0.6 |
| 103 | 13.73 | 17.0 | 0.315 | 0.2281 | 0.5 |
| 104 | 13.82 | 17.0 | 0.384 | 0.2264 | 0.8 |
| 105 | 13.90 | 16.9 | 0.390 | 0.2275 | 0.8 |
| 106 | 14.00 | 16.8 | 0.585 | 0.2438 | 1.5 |
| 107 | 14.09 | 16.7 | 0.593 | 0.2468 | 1.5 |
| 108 | 14.19 | 16.6 | 0.610 | 0.2477 | 1.6 |
| 109 | 14.29 | 16.5 | 0.622 | 0.2476 | 1.7 |
| 110 | 14.41 | 16.4 | 0.762 | 0.2534 | 2.8 |
| 111 | 14.55 | 16.3 | 0.809 | 0.2611 | 2.7 |
| 112 | 14.70 | 16.1 | 0.860 | 0.2764 | 2.7 |
| 113 | 15.00 | 15.9 | 0.743 | 0.2748 | 2.1 |
| 114 | 15.15 | 15.7 | 0.912 | 0.2729 | 3.1 |
| 115 | 15.32 | 15.6 | 1.072 | 0.2671 | 4.7 |
| 116 | 15.58 | 15.3 | 0.813 | 0.2661 | 2.5 |
| 117 | 15.81 | 15.1 | 0.919 | 0.2694 | 3.8 |
| 118 | 18.89 | 12.3 | 0.455 | 0.3763 | 0.4 |
| 119 | 19.13 | 12.1 | 0.368 | 0.3386 | 0.4 |
| 120 | 19.32 | 12.0 | 0.310 | 0.3574 | 0.2 |
| 121 | 19.44 | 11.9 | 0.281 | 0.3237 | 0.2 |
| 122 | 19.52 | 11.8 | 0.342 | 0.3232 | 0.4 |
| 123 | 19.59 | 11.7 | 0.328 | 0.3075 | 0.3 |
| 124 | 19.69 | 11.6 | 0.413 | 0.3062 | 0.5 |
| 125 | 19.78 | 11.6 | 0.301 | 0.2965 | 0.2 |
| 126 | 19.91 | 11.5 | 0.522 | 0.2996 | 0.7 |
| 127 | 19.99 | 11.4 | 0.462 | 0.2993 | 0.6 |
| 128 | 20.09 | 11.3 | 0.245 | 0.2943 | 0.2 |
| 129 | 20.16 | 11.3 | 0.305 | 0.2928 | 0.2 |
| 130 | 20.23 | 11.2 | 0.261 | 0.2894 | 0.2 |
| 131 | 20.32 | 11.1 | 0.229 | 0.2878 | 0.1 |
| 132 | 20.39 | 11.1 | 0.298 | 0.2850 | 0.2 |
| 133 | 20.45 | 11.0 | 0.279 | 0.2845 | 0.2 |
| 134 | 20.51 | 11.0 | 0.279 | 0.2795 | 0.2 |
| 135 | 20.58 | 10.9 | 0.322 | 0.2814 | 0.3 |
| 136 | 20.64 | 10.9 | 0.330 | 0.2782 | 0.2 |
| 137 | 20.71 | 10.8 | 0.343 | 0.2795 | 0.3 |
| 138 | 20.78 | 10.7 | 0.302 | 0.2819 | 0.2 |
| 139 | 20.88 | 10.7 | 0.344 | 0.2865 | 0.3 |
| 140 | 21.04 | 10.5 | 0.245 | 0.2934 | 0.2 |
| 141 | 21.16 | 10.4 | 0.264 | 0.2885 | 0.3 |
| 142 | 21.68 | 10.0 | 0.435 | 0.9655 | 0.6 |
| 143 | 21.75 | 10.0 | 0.525 | 0.7559 | 0.6 |
| 144 | 22.10 | 9.7 | 1.581 | 0.4446 | 9.8 |
| 145 | 22.47 | 9.4 | 0.334 | 1.2270 | 0.1 |
| 146 | 22.59 | 9.3 | 0.671 | 0.7746 | 0.8 |
| 147 | 22.72 | 9.2 | 0.325 | 1.3967 | 0.1 |
| 148 | 22.85 | 9.1 | 0.997 | 0.8646 | 5.4 |
| 149 | 23.08 | 9.0 | 1.215 | 0.4034 | 6.0 |
| 150 | 23.35 | 8.8 | 1.591 | 0.3330 | 5.9 |
| 151 | 24.37 | 8.1 | 0.155 | the rule fails | 0.0 |
| 152 | 24.42 | 8.0 | 0.465 | 1.5031 | 1.8 |
| 153 | 24.66 | 7.9 | 0.790 | 0.4337 | 1.4 |
| 154 | 27.77 | 6.0 | 0.074 | 0.5906 | 0.0 |
| 155 | 27.81 | 5.9 | 0.056 | 0.6035 | 0.0 |
| 156 | 27.89 | 5.9 | 0.078 | 0.4797 | 0.0 |
| 157 | 28.23 | 5.7 | 0.085 | 0.5847 | 0.0 |
| 158 | 28.26 | 5.7 | 0.096 | 0.5164 | 0.0 |
| 159 | 28.31 | 5.7 | 0.146 | 0.4918 | 0.0 |
| 160 | 28.36 | 5.7 | 0.074 | 0.5562 | 0.0 |
| 161 | 28.53 | 5.6 | 0.079 | 0.5445 | 0.0 |
| 162 | 28.59 | 5.5 | 0.074 | 0.6088 | 0.0 |
| 163 | 28.64 | 5.5 | 0.079 | 0.5274 | 0.0 |
| 164 | 28.68 | 5.5 | 0.086 | 0.7328 | 0.0 |
| 165 | 29.00 | 5.3 | 0.060 | 1.0119 | 0.0 |
| 166 | 35.42 | 2.8 | 0.197 | 4.1521 | 0.0 |
| 167 | 35.91 | 2.7 | 0.629 | 1.2319 | 0.1 |
| 168 | 36.20 | 2.6 | 0.310 | 2.5709 | 0.0 |
| 169 | 36.42 | 2.5 | 0.464 | 1.1017 | 0.0 |
| 170 | 36.71 | 2.5 | 0.563 | 1.0451 | 0.1 |
| 171 | 36.90 | 2.4 | 0.383 | 1.0297 | 0.0 |
| 172 | 37.14 | 2.3 | 0.610 | 0.8443 | 0.1 |
| 173 | 37.39 | 2.3 | 0.664 | 0.8083 | 0.1 |
| 174 | 37.68 | 2.2 | 0.702 | 0.5249 | 0.2 |
| 175 | 38.04 | 2.1 | 0.546 | 0.7635 | 0.1 |
| 176 | 38.27 | 2.1 | 0.444 | 0.9279 | 0.0 |
| 177 | 38.42 | 2.0 | 0.512 | 1.0388 | 0.0 |
| 178 | 38.67 | 2.0 | 0.681 | 0.7427 | 0.1 |
| 179 | 38.94 | 1.9 | 0.841 | 0.7415 | 0.2 |
| 180 | 39.26 | 1.9 | 0.769 | 0.6159 | 0.1 |
| 181 | 39.58 | 1.8 | 0.687 | 0.6506 | 0.1 |
| 182 | 39.88 | 1.7 | 0.697 | 0.8701 | 0.1 |
| 183 | 40.11 | 1.7 | 0.729 | 0.7230 | 0.1 |
| 184 | 40.34 | 1.7 | 0.825 | 0.8867 | 0.1 |
| 185 | 40.69 | 1.6 | 1.230 | 0.4316 | 0.5 |
| 186 | 41.17 | 1.5 | 1.292 | 0.4976 | 0.4 |
| 187 | 41.59 | 1.4 | 1.315 | 0.5320 | 0.4 |
| 188 | 41.98 | 1.4 | 1.222 | 0.5221 | 0.3 |
| 189 | 42.57 | 1.3 | 3.276 | 0.5085 | 3.6 |

The heat capacity comes to 2.87 MJ/(m³ K), and the last column to 4.76 W/(m K). The mean mode moves at 0.65 km/s and has a width of 0.19 THz, against a mean spacing between branches of 43.57/189 = 0.23 THz. Weighted by the particle conductivity, the median speed is 4.53 km/s, the median lifetime 7.3 ps and the median mean free path 34 nm.

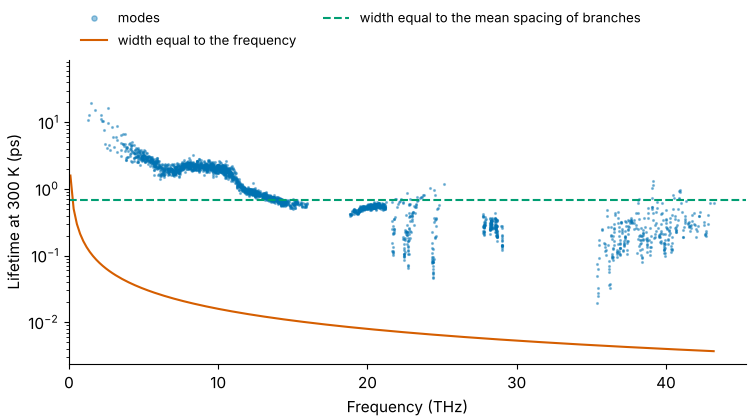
The lifetimes at 300 K of 2,500 modes of F2, picked at random from the mesh's distinct wave vectors. Modes below the dashed line overlap their neighbours, as do some above it where branches crowd. Below the solid line a mode would hardly oscillate, and none of those drawn lies there. The short lifetimes in flat branches from 24.3 THz up are probably artefacts of the rule for isotopes, which fails there.

### The conductivity

Conductivities are in W/(m K). x, y and z are the Cartesian axes in which the conventional cell's unit vectors are a = (−1.000, 0.000, 0.000), b = (−0.500, 0.866, 0.000), c = (−0.372, 0.215, −0.903).

| T (K) | xx | yy | zz | yz | xz | xy | Mean as particles | Mean between branches | Mean in total | Width ÷ frequency, capped at 100%, mean by heat capacity |
| --- | --- | --- | --- | --- | --- | --- | --- | --- | --- | --- |
| 50 | 188.383 | 159.206 | 158.722 | −1.254 | −10.690 | −5.530 | 168.764 | 0.006 | 168.770 | 0.0% |
| 100 | 31.968 | 29.115 | 25.993 | 0.329 | −1.348 | −0.380 | 28.900 | 0.125 | 29.025 | 0.2% |
| 150 | 14.709 | 13.595 | 11.646 | 0.199 | −0.562 | −0.134 | 12.950 | 0.367 | 13.317 | 0.4% |
| 200 | 9.733 | 9.075 | 7.507 | 0.131 | −0.337 | −0.080 | 8.167 | 0.605 | 8.772 | 0.7% |
| 300 | 6.374 | 6.017 | 4.708 | 0.072 | −0.181 | −0.050 | 4.761 | 0.939 | 5.700 | 1.1% |
| 400 | 5.116 | 4.869 | 3.666 | 0.047 | −0.123 | −0.039 | 3.418 | 1.133 | 4.551 | 1.5% |
| 500 | 4.451 | 4.259 | 3.122 | 0.034 | −0.092 | −0.034 | 2.692 | 1.251 | 3.944 | 1.9% |
| 600 | 4.030 | 3.871 | 2.781 | 0.027 | −0.073 | −0.031 | 2.234 | 1.327 | 3.561 | 2.3% |
| 750 | 3.617 | 3.488 | 2.451 | 0.020 | −0.056 | −0.027 | 1.788 | 1.397 | 3.185 | 2.9% |
| 900 | 3.339 | 3.229 | 2.231 | 0.016 | −0.045 | −0.025 | 1.496 | 1.437 | 2.933 | 3.4% |

At 300 K the principal values are 4.69, 6.01 and 6.40, and the terms between branches give 16% of the mean. From 300 to 600 K the mean goes as T to the power −0.68, where particles with a classical heat capacity would give −1. The value at 50 K hangs on few modes, and is the least sure.

With the heat capacity C, the mean conductivity gives the diffusivity κ/C, which sets how fast a change of temperature spreads, and the effusivity √(κC), which sets how much heat a surface takes up.

| T (K) | κ (W/(m K)) | C (MJ/(m³ K)) | Diffusivity (mm²/s) | Effusivity (W √s/(m² K)) |
| --- | --- | --- | --- | --- |
| 100 | 29.0 | 0.790 | 36.7 | 4790 |
| 300 | 5.70 | 2.87 | 1.98 | 4050 |
| 600 | 3.56 | 3.98 | 0.895 | 3760 |

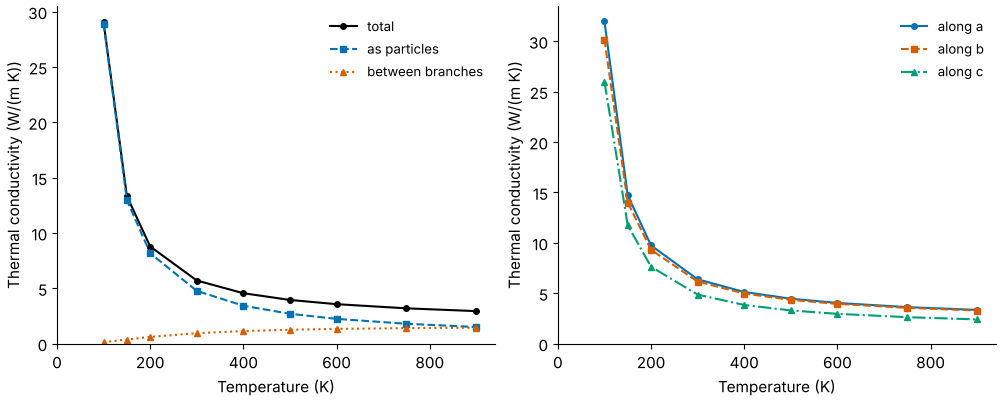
The lattice's thermal conductivity of F2, from the first run (on a mesh, with Lorentzian lines), as the mean over directions with its two parts (left), and in total along the conventional cell's axes (right).

### Which phonons carry it

| Frequency (THz) | Particle conductivity at 300 K (mW/(m K)) |
| --- | --- |
| 0.00 to 2.17 | 987.9 |
| 2.17 to 4.34 | 3023.3 |
| 4.34 to 6.51 | 369.0 |
| 6.51 to 8.68 | 140.3 |
| 8.68 to 10.85 | 111.6 |
| 10.85 to 13.02 | 42.0 |
| 13.02 to 15.19 | 29.3 |
| 15.19 to 17.36 | 11.2 |
| 17.36 to 19.53 | 1.5 |
| 19.53 to 21.70 | 6.1 |
| 21.70 to 23.87 | 28.6 |
| 23.87 to 26.04 | 3.2 |
| 26.04 to 28.21 | 0.0 |
| 28.21 to 30.38 | 0.0 |
| 30.38 to 32.55 | 0.0 |
| 32.55 to 34.72 | 0.0 |
| 34.72 to 36.89 | 0.2 |
| 36.89 to 39.06 | 0.7 |
| 39.06 to 41.23 | 1.5 |
| 41.23 to 43.40 | 4.4 |

| Mean free path up to (nm) | Share of the particle conductivity |
| --- | --- |
| 0.48 | 0.7% |
| 0.96 | 2.6% |
| 1.9 | 6.7% |
| 3.9 | 10.8% |
| 7.7 | 15.6% |
| 15 | 25.2% |
| 31 | 48.5% |
| 62 | 68.0% |
| 124 | 93.5% |

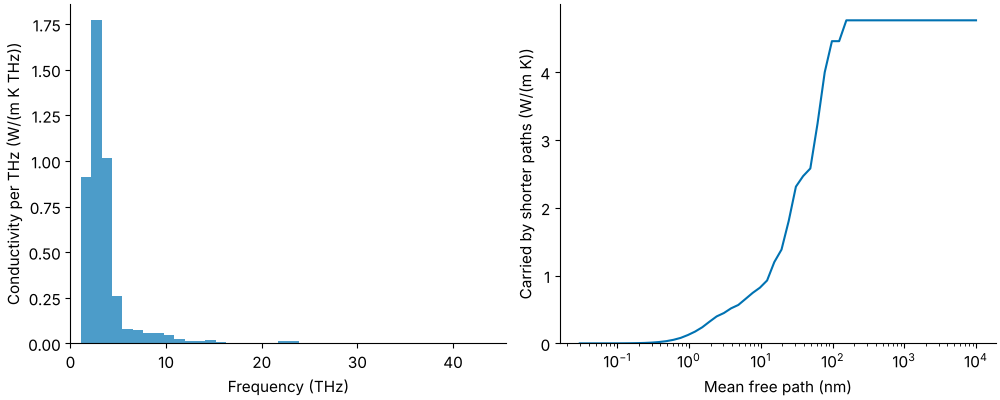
Which phonons of F2 carry the particle part of the conductivity at 300 K, by frequency (left) and accumulated over mean free path (right). Half of it comes from under 3.0 THz, and half from paths shorter than 34 nm.

Walls a distance L apart add a rate of about v/L to each mode. This is the mean conductivity with them, taking the terms between branches as unchanged, beside that of an isotopically pure crystal.

| T (K) | Large crystal | L = 10 nm | L = 30 nm | L = 100 nm | L = 1,000 nm | No isotopes |
| --- | --- | --- | --- | --- | --- | --- |
| 100 | 29.0 | 1.82 | 3.99 | 8.56 | 21.7 | 30.1 |
| 300 | 5.70 | 2.39 | 3.32 | 4.41 | 5.50 | 5.77 |
| 600 | 3.56 | 2.37 | 2.83 | 3.24 | 3.52 | 3.63 |

### Convergence

At 300 K, as means over directions in W/(m K):

| Run | Wave vectors | Range of the constants (Å) | As particles | Between branches | Total |
| --- | --- | --- | --- | --- | --- |
| Main | 60 | 4.42 | 4.761 | 0.939 | 5.700 |
| Coarser mesh | 24 | 4.42 | 3.500 | 0.951 | 4.451 |
| Coarser mesh and shorter range | 24 | 3.63 | 3.296 | 0.959 | 4.255 |

The bar below also uses the test against r²SCAN+rVV10 that was made for the thermal expansion, in which the potential's harmonic forces were 1.04 times DFT's, and its anharmonic ones 1.04 times.

The runs' differences give an error bar on the mean at 300 K. Where the finer mesh gives more, what a mesh misses is taken to go as its spacing. The particle part goes as the harmonic constants to the power 3.5, over the square of the cubic ones, and the coherence roughly as the root of the harmonic ones. Scaling each set to match DFT's forces gives the last two rows.

| Source | Arithmetic | Change (W/(m K)) |
| --- | --- | --- |
| Mesh, carried on to an endless one | (5.700 − 4.451)/(∛(60/24) − 1) | 3.497 |
| Range of the constants | 4.255 − 4.451 | −0.196 |
| The potential against DFT, in the particle part | 4.761 × (1.04²/1.04^3.5 − 1) | −0.272 |
| The potential against DFT, in the coherence | 0.939 × (1/√1.04 − 1) | −0.018 |

The root of the sum of their squares is 3.513 W/(m K).

A finite mesh misses the longest sound waves, and relaxation times treat collisions that keep the crystal momentum as if they resisted the flow. Both tend to make the value too low, and leaving out four-phonon scattering and defects makes it too high.

## The polymorph's values

At 300 K the mean is 6 ± 4 W/(m K). That bar is the mean's alone, and covers the mesh and the range of the third-order constants, and the potential's difference from DFT. It doesn't cover the harmonic supercell's size, four-phonon scattering, the shift of frequencies with temperature or defects, which may matter more.

At 300 K F2 conducts 6.37, 6.15 and 4.86 W/(m K) along its conventional axes a, b and c. Half of its particle part comes from mean free paths under 34 nm, and grains of 30 nm would bring the mean down to 3.32 W/(m K).

In F2 a coarser mesh changes the value at 300 K by −22%, so it isn't converged to better than that. No separate long-range electric term is added to the phonons, so the splitting of longitudinal from transverse optical modes is missing at Γ and rough near it. The values are for a perfect crystal, and assume that the phase survives at each temperature.


